# Powder patterns and thermal motion: In2Ni3Si3, polymorph S1

DFT here is VASP in r²SCAN+rVV10.

The nominal charges in In2Ni3Si3 are In +3, Ni +2 and Si -4.

The phonons here are calculated in the learned interatomic potential that was used for the structure search.

A powder pattern is how a laboratory would recognise the phase. The lines' places follow from the cell by Bragg's law, λ = 2d sin θ, and their strengths from the structure factor F = Σ f·exp(−2π² g·U·g)·exp(2πi g·r), summed over the atoms. Here g is the reciprocal vector of length 1/d, r an atom's place, U its tensor of mean square displacements, and f its scattering strength. For X-rays f starts at the atomic number and falls with sin θ/λ, and for neutrons it's a fixed length, which doesn't grow with the atomic number. Both come from standard tables for neutral, natural atoms. The wavelength is set to λ = 1.5406 Å (copper Kα₁) throughout.

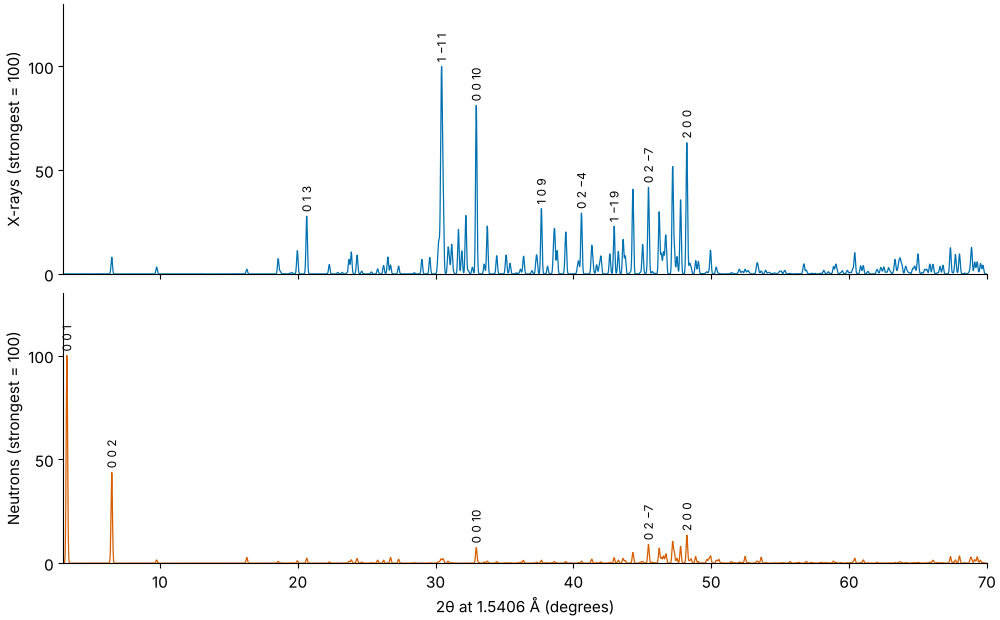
The calculated powder pattern of S1, for X-rays (top) and neutrons (bottom). Lines are given a full width of 0.12°, and some strong peaks are labelled, in the conventional cell of S1, by the reflection that adds the most at their top.

## Polymorph S1

DFT's static cell, in P-1, has a = 3.754, b = 4.756 and c = 27.030 Å, with α = 87.4°, β = 88.4° and γ = 89.7°. The thermal strain comes from the learned potential's phonons in twelve strained cells. To first order it is the elastic compliance times Σ E·γ/V, where E is a mode's energy with its zero-point part, γ its Grüneisen tensor and V the volume. At 300 K that gives 0.49%, 0.43% and 0.59% along a, b and c. The cell then has a = 3.772, b = 4.776 and c = 27.191 Å, with α = 87.5°, β = 88.6° and γ = 89.8°, which is 1.5% larger in volume. The fractional coordinates are left as DFT's.

### Thermal motion

An atom of mass m has U = Σ E·e·e*/(m·ω²), averaged over the mesh's wave vectors and summed over the branches, where E is a mode's energy with its zero-point part and e the atom's part of its eigenvector. These come from the learned potential's harmonic phonons, on a mesh of 16×14×2. A finite mesh misses a little of the longest waves' motion. At 300 K the distinct sites have the following, in Å², with B = 8π²U for the mean.

| Element and Wyckoff letter | x | y | z | Least U | Middle | Greatest | Mean U | B |
| --- | --- | --- | --- | --- | --- | --- | --- | --- |
| Si i | 0.7168 | 0.1845 | 0.6659 | 0.0040 | 0.0064 | 0.0120 | 0.0074 | 0.59 |
| Si i | 0.7730 | 0.3455 | 0.3816 | 0.0044 | 0.0059 | 0.0065 | 0.0056 | 0.44 |
| Si i | 0.7366 | 0.9460 | 0.5763 | 0.0051 | 0.0058 | 0.0083 | 0.0064 | 0.50 |
| Si i | 0.2961 | 0.3632 | 0.2775 | 0.0039 | 0.0065 | 0.0112 | 0.0072 | 0.57 |
| Si i | 0.1928 | 0.1625 | 0.7704 | 0.0046 | 0.0064 | 0.0068 | 0.0059 | 0.47 |
| Si i | 0.3163 | 0.1277 | 0.1870 | 0.0056 | 0.0062 | 0.0091 | 0.0070 | 0.55 |
| Ni i | 0.2301 | 0.1467 | 0.6100 | 0.0050 | 0.0064 | 0.0069 | 0.0061 | 0.48 |
| Ni i | 0.2102 | 0.4099 | 0.6941 | 0.0033 | 0.0066 | 0.0073 | 0.0057 | 0.45 |
| Ni i | 0.2113 | 0.9099 | 0.6938 | 0.0033 | 0.0063 | 0.0098 | 0.0065 | 0.51 |
| Ni i | 0.2653 | 0.5348 | 0.4203 | 0.0058 | 0.0059 | 0.0125 | 0.0080 | 0.63 |
| Ni i | 0.8104 | 0.3265 | 0.2224 | 0.0052 | 0.0066 | 0.0071 | 0.0063 | 0.50 |
| Ni i | 0.6849 | 0.3554 | 0.8056 | 0.0059 | 0.0062 | 0.0174 | 0.0098 | 0.78 |
| In i | 0.7516 | 0.7306 | 0.4853 | 0.0051 | 0.0089 | 0.0092 | 0.0077 | 0.61 |
| In i | 0.7570 | 0.2624 | 0.0149 | 0.0220 | 0.0281 | 0.0665 | 0.0388 | 3.07 |
| In i | 0.1753 | 0.5465 | 0.8759 | 0.0092 | 0.0122 | 0.0173 | 0.0129 | 1.02 |
| In i | 0.3166 | 0.9234 | 0.0931 | 0.0106 | 0.0151 | 0.0354 | 0.0204 | 1.61 |

| T (K) | Mean U of Si | Mean U of Ni | Mean U of In |
| --- | --- | --- | --- |
| 0 | 0.0025 | 0.0019 | 0.0021 |
| 100 | 0.0032 | 0.0029 | 0.0069 |
| 200 | 0.0048 | 0.0049 | 0.0134 |
| 300 | 0.0066 | 0.0071 | 0.0199 |
| 400 | 0.0085 | 0.0093 | 0.0265 |
| 600 | 0.0125 | 0.0138 | 0.0397 |
| 900 | 0.0185 | 0.0206 | 0.0595 |

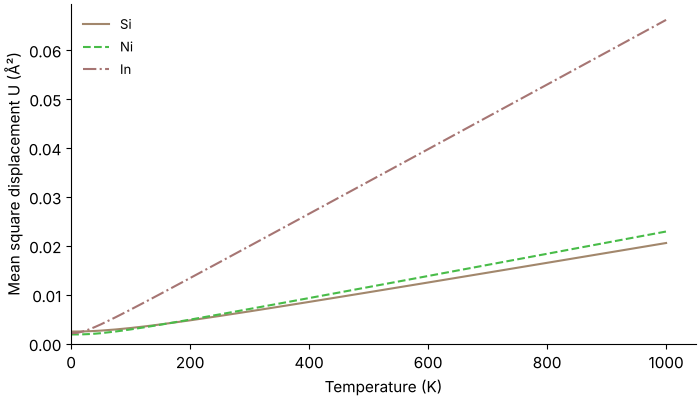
The harmonic mean square displacement along one direction in S1, averaged over directions and over each element's atoms. What remains at 0 K is zero-point motion.

### The strongest X-ray line, worked through

For 0 0 10, d = 2.7157 Å, so 2θ = 32.96° and sin θ/λ = 0.1841 per Å. Each element's sum is over its atoms in the calculated cell of 32, and holds their phases and thermal factors.

| Element | f (electrons) | Sum, real part | Imaginary part |
| --- | --- | --- | --- |
| Si | 9.99 | 0.985 | 0.000 |
| Ni | 22.71 | 7.916 | 0.000 |
| In | 40.58 | 4.169 | 0.000 |

Adding f times each sum gives |F| = 358.8 electrons. The line's strength is |F|² times the number of equivalent reflections, 2, times the Lorentz and polarisation factor (1 + cos²2θ)/(sin²θ·cos θ) = 22.1. Neutrons have the same form without the factor 1 + cos²2θ.

### Lines

From 2θ = 3.1° to 70°, 205 distinct reflections reach 1% of the strongest for X-rays or for neutrons. These are the 150 strongest. Reflections that overlap are listed apart.

| h k l | d (Å) | 2θ (°) | Equivalents | X-ray F (electrons) | X-ray strength (strongest = 100) | Neutron F (fm) | Neutron strength (strongest = 100) |
| --- | --- | --- | --- | --- | --- | --- | --- |
| 0 0 1 | 27.1575 | 3.25 | 2 | 0.5 | 0.0 | 39.8 | 100.0 |
| 0 0 2 | 13.5787 | 6.50 | 2 | 23.8 | 12.3 | 52.6 | 43.7 |
| 0 0 3 | 9.0525 | 9.76 | 2 | 23.0 | 5.1 | 14.8 | 1.5 |
| 0 0 5 | 5.4315 | 16.31 | 2 | 32.1 | 3.5 | 32.7 | 2.7 |
| 0 1 0 | 4.7714 | 18.58 | 2 | 65.8 | 11.2 | 20.7 | 0.8 |
| 0 1 −2 | 4.4423 | 19.97 | 2 | 87.5 | 17.1 | 25.8 | 1.1 |
| 0 1 3 | 4.2978 | 20.65 | 2 | 142.8 | 42.6 | 38.6 | 2.4 |
| 0 1 4 | 3.9851 | 22.29 | 2 | 62.5 | 7.0 | 20.4 | 0.6 |
| 1 0 1 | 3.7480 | 23.72 | 2 | 82.6 | 10.7 | 26.6 | 0.9 |
| 1 0 −1 | 3.7225 | 23.89 | 2 | 102.4 | 16.2 | 36.3 | 1.6 |
| 0 1 5 | 3.6635 | 24.28 | 2 | 51.2 | 3.9 | 27.9 | 0.9 |
| 1 0 2 | 3.6572 | 24.32 | 2 | 85.4 | 10.8 | 36.0 | 1.5 |
| 1 0 −3 | 3.4505 | 25.80 | 2 | 53.4 | 3.7 | 37.4 | 1.5 |
| 0 0 8 | 3.3947 | 26.23 | 2 | 70.2 | 6.2 | 37.2 | 1.4 |
| 0 1 6 | 3.3566 | 26.53 | 2 | 100.7 | 12.5 | 9.2 | 0.1 |
| 1 0 4 | 3.3322 | 26.73 | 2 | 73.6 | 6.6 | 53.3 | 2.8 |
| 1 0 −4 | 3.2621 | 27.32 | 2 | 70.9 | 5.8 | 45.0 | 1.9 |
| 0 1 7 | 3.0755 | 29.01 | 2 | 102.5 | 10.7 | 9.9 | 0.1 |
| 0 0 9 | 3.0175 | 29.58 | 2 | 111.4 | 12.2 | 14.7 | 0.2 |
| 1 1 1 | 2.9602 | 30.17 | 2 | 80.5 | 6.1 | 19.2 | 0.3 |
| 1 −1 0 | 2.9542 | 30.23 | 2 | 127.6 | 15.2 | 20.1 | 0.3 |
| 0 1 −7 | 2.9488 | 30.29 | 2 | 107.1 | 10.7 | 19.3 | 0.3 |
| −1 1 1 | 2.9391 | 30.39 | 2 | 237.9 | 52.4 | 47.6 | 1.7 |
| 1 −1 1 | 2.9347 | 30.43 | 2 | 283.3 | 74.0 | 18.9 | 0.3 |
| 1 1 −1 | 2.9308 | 30.48 | 2 | 249.3 | 57.2 | 24.5 | 0.5 |
| 1 1 2 | 2.9231 | 30.56 | 2 | 229.6 | 48.2 | 51.2 | 2.0 |
| −1 1 2 | 2.8909 | 30.91 | 2 | 140.4 | 17.6 | 35.1 | 0.9 |
| 1 −1 2 | 2.8825 | 31.00 | 2 | 104.4 | 9.7 | 6.1 | 0.0 |
| 1 1 −2 | 2.8672 | 31.17 | 2 | 152.7 | 20.4 | 16.9 | 0.2 |
| 1 0 −6 | 2.8622 | 31.22 | 2 | 53.4 | 2.5 | 1.9 | 0.0 |
| 0 1 8 | 2.8239 | 31.66 | 2 | 196.8 | 32.8 | 3.6 | 0.0 |
| 1 −1 3 | 2.8027 | 31.91 | 2 | 142.6 | 17.0 | 3.4 | 0.0 |
| 1 1 −3 | 2.7781 | 32.20 | 2 | 229.5 | 43.0 | 3.8 | 0.0 |
| 1 1 4 | 2.7629 | 32.38 | 2 | 56.8 | 2.6 | 6.8 | 0.0 |
| 1 0 7 | 2.7386 | 32.67 | 2 | 79.1 | 5.0 | 11.4 | 0.1 |
| −1 1 4 | 2.7158 | 32.95 | 2 | 166.7 | 21.6 | 27.2 | 0.5 |
| 0 0 10 | 2.7157 | 32.96 | 2 | 358.8 | 100.0 | 102.6 | 6.9 |
| 0 1 −8 | 2.7116 | 33.01 | 2 | 74.7 | 4.3 | 15.6 | 0.2 |
| 1 1 −4 | 2.6706 | 33.53 | 2 | 98.7 | 7.3 | 24.5 | 0.4 |
| 1 1 5 | 2.6533 | 33.75 | 2 | 218.7 | 35.3 | 39.4 | 1.0 |
| −1 1 5 | 2.6028 | 34.43 | 2 | 97.3 | 6.7 | 23.5 | 0.3 |
| 0 1 9 | 2.6013 | 34.45 | 2 | 99.7 | 7.0 | 26.8 | 0.4 |
| 1 0 8 | 2.5550 | 35.09 | 2 | 93.2 | 5.9 | 8.2 | 0.0 |
| 1 1 −5 | 2.5518 | 35.14 | 2 | 118.0 | 9.4 | 15.8 | 0.1 |
| 1 1 6 | 2.5334 | 35.40 | 2 | 108.4 | 7.8 | 16.6 | 0.2 |
| −1 1 6 | 2.4818 | 36.16 | 2 | 74.6 | 3.5 | 29.6 | 0.5 |
| 0 0 11 | 2.4689 | 36.36 | 2 | 86.7 | 4.7 | 48.5 | 1.3 |
| 1 −1 6 | 2.4661 | 36.40 | 2 | 122.6 | 9.4 | 8.3 | 0.0 |
| 1 1 7 | 2.4092 | 37.29 | 2 | 114.8 | 7.8 | 20.9 | 0.2 |
| 0 1 10 | 2.4050 | 37.36 | 2 | 128.2 | 9.7 | 23.1 | 0.3 |
| 0 2 1 | 2.3855 | 37.68 | 2 | 73.5 | 3.1 | 20.2 | 0.2 |
| 1 0 9 | 2.3854 | 37.68 | 2 | 277.3 | 44.6 | 48.5 | 1.2 |
| −1 1 7 | 2.3583 | 38.13 | 2 | 100.4 | 5.7 | 19.1 | 0.2 |
| 0 2 −2 | 2.3327 | 38.56 | 2 | 151.3 | 12.6 | 8.1 | 0.0 |
| 0 2 3 | 2.3317 | 38.58 | 2 | 94.5 | 4.9 | 30.9 | 0.5 |
| 1 0 −9 | 2.3278 | 38.65 | 2 | 220.8 | 26.7 | 30.2 | 0.4 |
| 0 1 −10 | 2.3178 | 38.82 | 2 | 177.9 | 17.2 | 13.3 | 0.1 |
| 1 1 8 | 2.2853 | 39.40 | 2 | 89.3 | 4.2 | 21.1 | 0.2 |
| 0 2 −3 | 2.2829 | 39.44 | 2 | 125.0 | 8.2 | 11.9 | 0.1 |
| 0 2 4 | 2.2816 | 39.46 | 2 | 200.8 | 21.1 | 36.2 | 0.6 |
| −1 1 8 | 2.2363 | 40.30 | 2 | 87.9 | 3.9 | 7.3 | 0.0 |
| 0 1 11 | 2.2322 | 40.37 | 2 | 108.4 | 5.8 | 14.7 | 0.1 |
| 1 0 10 | 2.2304 | 40.41 | 2 | 80.6 | 3.2 | 15.7 | 0.1 |
| 0 2 −4 | 2.2211 | 40.58 | 2 | 273.9 | 36.9 | 29.4 | 0.4 |
| 1 −1 8 | 2.2209 | 40.59 | 2 | 77.4 | 2.9 | 33.4 | 0.5 |
| 0 2 5 | 2.2197 | 40.61 | 2 | 108.2 | 5.7 | 16.5 | 0.1 |
| 1 1 −8 | 2.1827 | 41.33 | 2 | 204.4 | 19.7 | 66.0 | 1.9 |
| 1 0 −10 | 2.1780 | 41.42 | 2 | 118.3 | 6.6 | 16.0 | 0.1 |
| 1 1 9 | 2.1649 | 41.69 | 2 | 121.1 | 6.8 | 25.7 | 0.3 |
| 0 1 −11 | 2.1553 | 41.88 | 2 | 112.3 | 5.8 | 10.4 | 0.0 |
| 0 2 −5 | 2.1505 | 41.98 | 2 | 117.8 | 6.3 | 35.6 | 0.5 |
| 0 2 6 | 2.1489 | 42.01 | 2 | 125.4 | 7.2 | 15.5 | 0.1 |
| −1 1 9 | 2.1184 | 42.65 | 2 | 183.2 | 14.8 | 31.8 | 0.4 |
| 1 −1 9 | 2.1037 | 42.96 | 2 | 284.8 | 35.1 | 80.4 | 2.6 |
| 1 0 11 | 2.0897 | 43.26 | 2 | 197.4 | 16.6 | 56.5 | 1.3 |
| 0 2 −6 | 2.0741 | 43.60 | 2 | 225.4 | 21.3 | 70.0 | 1.9 |
| 0 2 7 | 2.0723 | 43.64 | 2 | 111.3 | 5.2 | 32.5 | 0.4 |
| 1 1 −9 | 2.0668 | 43.77 | 2 | 176.9 | 13.0 | 55.4 | 1.2 |
| 1 0 −11 | 2.0422 | 44.32 | 2 | 393.0 | 62.3 | 115.7 | 5.2 |
| 0 1 −12 | 2.0116 | 45.03 | 2 | 220.3 | 18.9 | 26.7 | 0.3 |
| 0 2 −7 | 1.9944 | 45.44 | 2 | 370.8 | 52.5 | 145.5 | 7.8 |
| 0 2 8 | 1.9926 | 45.48 | 2 | 191.8 | 14.0 | 64.3 | 1.5 |
| 1 0 12 | 1.9623 | 46.23 | 2 | 352.0 | 45.5 | 138.4 | 6.9 |
| 1 −2 3 | 1.9559 | 46.39 | 2 | 192.1 | 13.4 | 85.3 | 2.6 |
| 1 2 −3 | 1.9499 | 46.54 | 2 | 208.7 | 15.7 | 98.8 | 3.5 |
| 0 1 13 | 1.9446 | 46.67 | 2 | 210.0 | 15.8 | 61.2 | 1.3 |
| −1 2 4 | 1.9424 | 46.73 | 2 | 219.9 | 17.3 | 102.0 | 3.7 |
| 1 2 5 | 1.9239 | 47.21 | 2 | 472.2 | 78.0 | 171.6 | 10.2 |
| 1 0 −12 | 1.9194 | 47.32 | 2 | 208.6 | 15.1 | 107.9 | 4.0 |
| 1 −2 4 | 1.9184 | 47.35 | 2 | 89.0 | 2.8 | 55.9 | 1.1 |
| 0 2 9 | 1.9118 | 47.52 | 2 | 190.0 | 12.4 | 81.0 | 2.2 |
| −1 2 5 | 1.9021 | 47.78 | 2 | 399.4 | 54.3 | 154.8 | 8.1 |
| 1 −1 11 | 1.8880 | 48.16 | 2 | 89.5 | 2.7 | 8.0 | 0.0 |
| 2 0 0 | 1.8855 | 48.23 | 2 | 482.6 | 77.6 | 165.4 | 9.1 |
| 2 0 1 | 1.8842 | 48.26 | 2 | 256.2 | 21.8 | 123.1 | 5.0 |
| 2 0 −1 | 1.8777 | 48.44 | 2 | 145.1 | 7.0 | 30.5 | 0.3 |
| 1 −2 5 | 1.8739 | 48.54 | 2 | 107.4 | 3.8 | 70.1 | 1.6 |
| 1 2 −5 | 1.8623 | 48.86 | 2 | 136.7 | 6.0 | 94.7 | 2.9 |
| 2 0 −2 | 1.8612 | 48.90 | 2 | 114.2 | 4.2 | 32.8 | 0.4 |
| −1 2 6 | 1.8554 | 49.06 | 2 | 108.0 | 3.7 | 28.0 | 0.3 |
| 1 1 −11 | 1.8549 | 49.07 | 2 | 129.5 | 5.4 | 6.2 | 0.0 |
| 0 1 14 | 1.8245 | 49.95 | 2 | 190.8 | 11.2 | 62.3 | 1.2 |
| 1 −2 6 | 1.8242 | 49.96 | 2 | 144.0 | 6.4 | 84.6 | 2.3 |
| 1 2 −6 | 1.8105 | 50.36 | 2 | 112.9 | 3.9 | 52.8 | 0.9 |
| 1 0 14 | 1.7428 | 52.46 | 2 | 110.6 | 3.4 | 105.8 | 3.2 |
| 2 1 4 | 1.7158 | 53.35 | 2 | 110.6 | 3.2 | 37.7 | 0.4 |
| 1 −2 8 | 1.7146 | 53.39 | 2 | 114.5 | 3.5 | 33.3 | 0.3 |
| 1 0 −14 | 1.7077 | 53.63 | 2 | 93.0 | 2.3 | 100.9 | 2.8 |
| 0 1 16 | 1.6213 | 56.73 | 2 | 173.6 | 6.9 | 3.7 | 0.0 |
| 2 1 8 | 1.5847 | 58.17 | 2 | 109.3 | 2.6 | 7.6 | 0.0 |
| 2 0 10 | 1.5673 | 58.88 | 2 | 160.7 | 5.5 | 63.2 | 1.0 |
| 0 3 4 | 1.5635 | 59.03 | 2 | 174.1 | 6.4 | 35.9 | 0.3 |
| 2 −1 8 | 1.5615 | 59.12 | 2 | 115.3 | 2.8 | 25.2 | 0.2 |
| 2 0 −10 | 1.5309 | 60.42 | 2 | 278.8 | 15.5 | 100.4 | 2.3 |
| 0 3 6 | 1.5211 | 60.85 | 2 | 136.6 | 3.7 | 35.2 | 0.3 |
| 2 0 11 | 1.5169 | 61.04 | 2 | 177.6 | 6.2 | 82.4 | 1.6 |
| 1 2 13 | 1.4892 | 62.30 | 2 | 150.8 | 4.2 | 4.5 | 0.0 |
| 1 0 17 | 1.4844 | 62.52 | 2 | 163.7 | 5.0 | 1.3 | 0.0 |
| 2 −1 10 | 1.4771 | 62.86 | 2 | 136.9 | 3.4 | 10.7 | 0.0 |
| 2 −2 2 | 1.4674 | 63.33 | 2 | 146.0 | 3.8 | 2.2 | 0.0 |
| −2 1 10 | 1.4671 | 63.34 | 2 | 167.3 | 5.0 | 32.8 | 0.2 |
| 2 2 4 | 1.4616 | 63.61 | 2 | 207.9 | 7.7 | 45.9 | 0.5 |
| 1 3 3 | 1.4596 | 63.71 | 2 | 179.3 | 5.7 | 25.2 | 0.1 |
| −2 2 3 | 1.4595 | 63.71 | 2 | 143.6 | 3.7 | 39.9 | 0.3 |
| 2 1 11 | 1.4578 | 63.79 | 2 | 129.9 | 3.0 | 28.1 | 0.2 |
| 0 1 18 | 1.4566 | 63.85 | 2 | 130.8 | 3.0 | 5.5 | 0.0 |
| −1 3 3 | 1.4519 | 64.08 | 2 | 123.5 | 2.7 | 18.5 | 0.1 |
| 1 3 −2 | 1.4509 | 64.13 | 2 | 131.0 | 3.0 | 28.0 | 0.2 |
| 2 −2 4 | 1.4413 | 64.61 | 2 | 144.3 | 3.6 | 28.0 | 0.2 |
| 1 −3 3 | 1.4384 | 64.76 | 2 | 172.9 | 5.1 | 32.7 | 0.2 |
| 2 2 −4 | 1.4336 | 65.00 | 2 | 168.0 | 4.8 | 6.3 | 0.0 |
| 1 −2 13 | 1.4334 | 65.01 | 2 | 185.9 | 5.9 | 37.1 | 0.3 |
| −1 3 5 | 1.4242 | 65.49 | 2 | 137.2 | 3.2 | 10.3 | 0.0 |
| 0 1 −18 | 1.4211 | 65.65 | 2 | 132.0 | 2.9 | 25.5 | 0.1 |
| 1 2 −13 | 1.4169 | 65.86 | 2 | 205.7 | 7.0 | 38.8 | 0.3 |
| 0 2 16 | 1.4120 | 66.12 | 2 | 133.9 | 2.9 | 66.5 | 0.9 |
| 1 −3 5 | 1.4030 | 66.60 | 2 | 184.3 | 5.5 | 24.1 | 0.1 |
| 1 3 −5 | 1.3990 | 66.82 | 2 | 189.4 | 5.8 | 26.2 | 0.1 |
| 2 2 −6 | 1.3890 | 67.36 | 2 | 338.4 | 18.1 | 126.4 | 3.2 |
| 1 2 15 | 1.3825 | 67.72 | 2 | 287.1 | 12.9 | 82.3 | 1.3 |
| 2 −2 7 | 1.3773 | 68.01 | 2 | 305.0 | 14.4 | 132.3 | 3.4 |
| 2 2 −7 | 1.3631 | 68.82 | 2 | 173.1 | 4.5 | 102.0 | 2.0 |
| −1 2 15 | 1.3618 | 68.89 | 2 | 293.9 | 13.0 | 88.9 | 1.5 |
| 2 1 −12 | 1.3615 | 68.91 | 2 | 185.9 | 5.2 | 26.9 | 0.1 |
| −2 2 8 | 1.3579 | 69.12 | 2 | 224.3 | 7.5 | 89.3 | 1.5 |
| 2 2 9 | 1.3549 | 69.30 | 2 | 186.8 | 5.2 | 88.6 | 1.5 |
| 0 2 17 | 1.3546 | 69.32 | 2 | 151.6 | 3.4 | 90.9 | 1.6 |
| 2 −2 8 | 1.3510 | 69.52 | 2 | 155.9 | 3.6 | 83.2 | 1.3 |
| 1 3 −7 | 1.3503 | 69.56 | 2 | 179.4 | 4.7 | 27.7 | 0.1 |
| 1 0 19 | 1.3478 | 69.71 | 2 | 189.3 | 5.3 | 37.3 | 0.3 |

## Limits

As a test, six supercells were drawn from the harmonic phonons' own distribution of displacements, with zero-point motion. This is the rms force that the harmonic constants miss in them, as a share of the whole, at the first of 100, 300 and 600 K where it passes 40%. The test's supercell is smaller than the phonons', and has harmonic constants of its own. A large share need not shift an element's mean frequency much.

| T (K) | All atoms of S1 | Si | Ni | In |
| --- | --- | --- | --- | --- |
| 600 | 39% | 37% | 38% | 47% |

Texture, absorption, anomalous scattering and diffuse scattering are left out. Neutrons are strongly absorbed by natural In, and that absorption is left out. With the force constants interpolated between the supercell's own wave vectors, S1 has imaginary modes down to 0.34i THz, which are left out of any sum that meets them. At q = (−3/8, −7/16, −1/4) in the conventional cell's reciprocal axes, interpolation gives 0.34i THz, and a supercell that holds that wave vector gives 0.34i THz. So the structure may distort when cold, and values that hang on the lowest modes are unsure. For In in S1 47% of the rms force isn't harmonic at 600 K, so that element's motion is rough from there. No separate long-range electric term is added to the phonons, so the splitting of longitudinal from transverse optical modes is missing at Γ and rough near it.


DFT did not finish relaxing S1, so its peaks' angles, and their shifts in the learned potential's cell, are for a cell that isn't
  at DFT's minimum.